# Polymorphs under pressure: MgHg2B12O21, polymorph F1

DFT here is VASP in r²SCAN+rVV10.

The nominal charges in MgHg2B12O21 are Mg +2, Hg +2, B +3 and O -2.

## The polymorphs of MgHg2B12O21 under pressure

Pressure favours the denser polymorph, since its free energy rises at a rate equal to its volume. All are counted from F1, which has the lowest free energy at 300 K among those calculated in DFT, though it need not have the lowest static energy. To first order, one that lies ΔF above it and differs in volume by ΔV overtakes it at P = −ΔF/ΔV, where one GPa times one Å³ is 6.2415 meV. The static energy ΔE gives a second estimate, without vibrations or the orderings' entropy.

No new runs are needed for this. A static energy is that of the polymorph's lowest state, as it was relaxed for the ranking in r²SCAN+rVV10, with no spin–orbit coupling, and a volume is the mean over its states by their shares at 300 K. The free energies are those of the polymorphs' ranking, which adds the learned potential's harmonic vibrations and the orderings' entropy to DFT's energies. A relaxation settles a volume only roughly, so a ΔV within a chosen 0.5%, here 0.053 Å³/atom, is taken to leave the crossing unresolved.

| polymorph | volume (Å³/atom) | ΔV (Å³/atom) | ΔF at 300 K (meV/atom) | static ΔE (meV/atom) | crossing at 300 K (GPa) | static crossing (GPa) |
| --- | --- | --- | --- | --- | --- | --- |
| F1 | 10.570 | 0.000 | 0.00 | 0.00 | — | — |
| F2 | 9.344 | -1.226 | +1.70 | -1.39 | 0.22 | already lower |
| F3 | 9.404 | -1.166 | +3.55 | +2.29 | 0.49 | 0.31 |
| S8 | 10.729 | +0.159 | +6.37 | +7.52 | none | none |
| S7 | 10.800 | +0.230 | +7.04 | +7.62 | none | none |
| S9 | 10.776 | +0.206 | +7.16 | +7.95 | none | none |
| S6 | 8.863 | -1.707 | +13.64 | +8.97 | 1.28 | 0.84 |
| S4 | 8.887 | -1.683 | +13.90 | +8.26 | 1.32 | 0.79 |

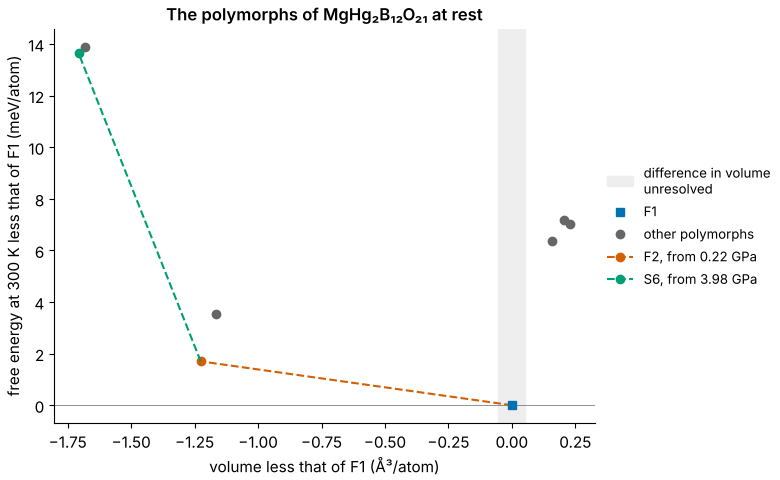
Each polymorph's free energy at 300 K against its static volume, both counted from those of F1. Pressure favours the points to the left. A dashed line leads to each polymorph that takes over, and its steepness is proportional to the pressure at which it does.

First order neglects that two polymorphs may compress differently, so it holds only at a pressure that is small beside the bulk modulus. That of F1, as Reuss's bound from its elastic tensor, is 42.9 GPa, and the order is followed to a fifth of it, 8.6 GPa. At 300 K, F2 takes over from F1 at 1.70/(1.226 × 6.2415) = 0.22 GPa. Moving their difference in volume by 0.053 either way makes that 0.21 to 0.23 GPa, and each meV per atom of error in their free energies moves it by 0.13 GPa. At 300 K, S6 takes over from F2 at 11.94/(0.481 × 6.2415) = 3.98 GPa. Moving their difference in volume by 0.053 either way makes that 3.58 to 4.47 GPa, and each meV per atom of error in their free energies moves it by 0.33 GPa. Allowing for a volume that is up to 0.053 Å³/atom smaller than calculated, S4 might overtake F2 below 3.98 GPa. Allowing for a volume that is up to 0.053 Å³/atom smaller than calculated, S4 might overtake S6 below 8.6 GPa.

warning: A takeover at over about a twelfth of the bulk modulus can be far off in first order, or not happen at all. The less dense polymorph is often the softer, so the difference in volume shrinks under pressure, which no range here covers.

### How far to trust it

The thermal terms are the learned potential's and harmonic, which is poor for a polymorph with soft modes, and nothing here measures their error. The volumes are static ones at rest, so thermal expansion is left out. Only polymorphs that were calculated in DFT are compared, so a denser one that is high at rest would be missed, and so would decomposition into other compounds.
